# Photoelasticity: Cs3MgZnNiF9, polymorph F1

The nominal charges in Cs3MgZnNiF9 are Cs +1, Mg +2, Zn +2, Ni +2 and F -1.

## Ordering F1-8 (C2/m)

It stands for 67% of the polymorph at 300 K. Its modes are its own, so what follows isn't averaged with other orderings.

The modes are from r²SCAN+rVV10 with a Hubbard U of 3.97 eV on Ni, and the response to a field from HSE06, in our DFT code. The log of the vibrations tells of the spins and the U.

A strain changes the refractive indices. The photoelastic tensor p is the slope of the inverse of ε∞ against the strain.

The relaxed cell was strained in each of the six ways, in both senses, with the atoms held at their fractional places. The stress in GPa, positive in tension, and the forces in eV/Å are from r²SCAN+rVV10 with a Hubbard U of 3.97 eV on Ni on a mesh of 5×4×3 k-points. ε∞ is from HSE06 on a mesh of 3×2×2. Shears are engineering strains, and tensors are listed as xx, yy, zz, yz, xz and xy. Our DFT code returned:

```
strain xx +1%
stress 1.2856 0.4084 0.4524 0.0000 0.0465 0.0000
ε∞ 2.329530 2.313231 2.318815 0.000144 0.006022 0.000384
F1 0.00054 0.00870 -0.00241
F2 0.00000 0.00000 0.00000
F3 0.00054 -0.00870 -0.00241
F4 0.00156 0.04297 -0.02721
F5 -0.04245 0.00000 0.07207
F6 0.00156 -0.04297 -0.02721
F7 -0.00408 -0.05292 0.03365
F8 0.04246 0.00000 -0.07207
F9 -0.00156 0.04297 0.02721
F10 -0.00054 -0.00870 0.00241
F11 0.00000 0.00000 0.00000
F12 -0.00054 0.00870 0.00241
F13 0.00408 0.05292 -0.03365
F14 -0.00156 -0.04297 0.02722
F15 -0.05104 0.00000 0.05590
F16 0.00408 -0.05292 -0.03365
F17 0.05105 0.00000 -0.05590
F18 -0.00408 0.05292 0.03365
Mg1 -0.07153 0.00000 -0.02788
Mg2 0.07153 0.00000 0.02788
Ni1 -0.00750 0.00000 0.00299
Ni2 0.00751 0.00000 -0.00300
Zn1 0.08129 0.00000 0.03131
Zn2 -0.08129 0.00000 -0.03131
Cs1 0.00000 0.00000 0.00000
Cs2 -0.00488 0.00000 -0.00221
Cs3 0.00488 0.00000 0.00221
Cs4 -0.00713 0.00000 -0.00409
Cs5 0.00713 0.00000 0.00409
Cs6 0.00000 0.00000 0.00000

strain xx -1%
stress -1.3737 -0.4593 -0.5014 0.0000 -0.0361 0.0000
ε∞ 2.344854 2.332326 2.338150 0.000160 0.004814 0.000431
F1 0.00002 -0.00876 0.00385
F2 0.00000 0.00000 0.00000
F3 0.00001 0.00876 0.00385
F4 -0.00794 -0.04513 0.02928
F5 0.04203 0.00000 -0.07966
F6 -0.00794 0.04513 0.02928
F7 0.01016 0.05591 -0.03268
F8 -0.04202 0.00000 0.07965
F9 0.00794 -0.04513 -0.02928
F10 -0.00002 0.00876 -0.00385
F11 0.00000 0.00000 0.00000
F12 -0.00001 -0.00876 -0.00385
F13 -0.01016 -0.05591 0.03268
F14 0.00794 0.04513 -0.02928
F15 0.05096 0.00000 -0.05905
F16 -0.01016 0.05591 0.03268
F17 -0.05096 0.00000 0.05905
F18 0.01016 -0.05591 -0.03268
Mg1 0.08136 0.00000 0.02582
Mg2 -0.08136 0.00000 -0.02582
Ni1 0.00689 0.00000 0.00189
Ni2 -0.00688 0.00000 -0.00189
Zn1 -0.09163 0.00000 -0.03507
Zn2 0.09163 0.00000 0.03507
Cs1 0.00000 0.00000 0.00000
Cs2 0.00291 0.00000 0.00238
Cs3 -0.00291 0.00000 -0.00238
Cs4 0.00579 0.00000 0.00302
Cs5 -0.00579 0.00000 -0.00302
Cs6 0.00000 0.00000 0.00000

strain yy +1%
stress 0.4112 1.1581 0.4382 0.0000 0.0299 0.0000
ε∞ 2.327680 2.312828 2.318692 0.000147 0.005289 0.000395
F1 0.00851 0.00821 -0.00405
F2 0.00000 0.00000 0.00000
F3 0.00851 -0.00821 -0.00405
F4 -0.01319 0.10390 -0.03016
F5 -0.00114 0.00000 0.03434
F6 -0.01319 -0.10390 -0.03016
F7 0.00811 -0.09942 0.03407
F8 0.00115 0.00000 -0.03435
F9 0.01319 0.10390 0.03016
F10 -0.00851 -0.00821 0.00405
F11 0.00000 0.00000 0.00000
F12 -0.00851 0.00821 0.00405
F13 -0.00811 0.09942 -0.03407
F14 0.01319 -0.10390 0.03016
F15 -0.01220 0.00000 0.02673
F16 -0.00812 -0.09942 -0.03407
F17 0.01221 0.00000 -0.02674
F18 0.00812 0.09942 0.03407
Mg1 0.01240 0.00000 -0.00650
Mg2 -0.01240 0.00000 0.00650
Ni1 0.00343 0.00000 0.00753
Ni2 -0.00342 0.00000 -0.00754
Zn1 -0.00651 0.00000 0.01348
Zn2 0.00651 0.00000 -0.01348
Cs1 0.00000 0.00000 0.00000
Cs2 0.00551 0.00000 -0.01551
Cs3 -0.00551 0.00000 0.01551
Cs4 0.00599 0.00000 -0.01753
Cs5 -0.00599 0.00000 0.01753
Cs6 0.00000 0.00000 0.00000

strain yy -1%
stress -0.4563 -1.2567 -0.4794 0.0000 -0.0295 0.0000
ε∞ 2.346556 2.332882 2.338279 0.000157 0.005544 0.000420
F1 -0.00896 -0.00868 0.00595
F2 0.00000 0.00000 0.00000
F3 -0.00896 0.00868 0.00595
F4 0.00895 -0.10859 0.03261
F5 -0.00310 0.00000 -0.03643
F6 0.00895 0.10859 0.03262
F7 -0.00429 0.10383 -0.03336
F8 0.00311 0.00000 0.03643
F9 -0.00895 -0.10859 -0.03262
F10 0.00896 0.00868 -0.00595
F11 0.00000 0.00000 0.00000
F12 0.00896 -0.00868 -0.00595
F13 0.00429 -0.10383 0.03336
F14 -0.00895 0.10859 -0.03261
F15 0.00795 0.00000 -0.02478
F16 0.00429 0.10384 0.03336
F17 -0.00795 0.00000 0.02478
F18 -0.00429 -0.10384 -0.03336
Mg1 -0.00994 0.00000 0.00532
Mg2 0.00994 0.00000 -0.00532
Ni1 -0.00498 0.00000 -0.00274
Ni2 0.00499 0.00000 0.00273
Zn1 0.00546 0.00000 -0.01903
Zn2 -0.00546 0.00000 0.01903
Cs1 0.00000 0.00000 0.00000
Cs2 -0.00847 0.00000 0.01702
Cs3 0.00847 0.00000 -0.01702
Cs4 -0.00849 0.00000 0.01764
Cs5 0.00849 0.00000 -0.01764
Cs6 0.00000 0.00000 0.00000

strain zz +1%
stress 0.4554 0.4366 1.1210 0.0000 -0.0397 0.0000
ε∞ 2.327594 2.312885 2.318561 0.000147 0.005546 0.000399
F1 0.00806 0.01297 -0.00145
F2 0.00000 0.00000 0.00000
F3 0.00805 -0.01296 -0.00145
F4 -0.00792 0.03649 -0.05256
F5 -0.03171 0.00000 0.10602
F6 -0.00792 -0.03649 -0.05256
F7 -0.00183 -0.04250 0.05273
F8 0.03172 0.00000 -0.10602
F9 0.00792 0.03649 0.05257
F10 -0.00806 -0.01297 0.00145
F11 0.00000 0.00000 0.00000
F12 -0.00805 0.01296 0.00145
F13 0.00183 0.04250 -0.05273
F14 0.00792 -0.03649 0.05257
F15 -0.03300 0.00000 0.11327
F16 0.00183 -0.04249 -0.05273
F17 0.03301 0.00000 -0.11327
F18 -0.00183 0.04249 0.05273
Mg1 0.00150 0.00000 0.01658
Mg2 -0.00150 0.00000 -0.01658
Ni1 0.00569 0.00000 -0.00077
Ni2 -0.00568 0.00000 0.00077
Zn1 0.00758 0.00000 -0.02434
Zn2 -0.00758 0.00000 0.02434
Cs1 0.00000 0.00000 0.00000
Cs2 -0.00530 0.00000 0.01847
Cs3 0.00530 0.00000 -0.01847
Cs4 -0.00110 0.00000 0.01822
Cs5 0.00110 0.00000 -0.01822
Cs6 0.00000 0.00000 0.00000

strain zz -1%
stress -0.4982 -0.4813 -1.2251 0.0000 0.0335 0.0000
ε∞ 2.346647 2.332663 2.338503 0.000156 0.005223 0.000414
F1 -0.00808 -0.01342 0.00290
F2 0.00000 0.00000 0.00000
F3 -0.00809 0.01342 0.00290
F4 0.00402 -0.03753 0.05429
F5 0.02682 0.00000 -0.11485
F6 0.00402 0.03754 0.05429
F7 0.00567 0.04381 -0.05102
F8 -0.02681 0.00000 0.11484
F9 -0.00402 -0.03754 -0.05429
F10 0.00808 0.01342 -0.00290
F11 0.00000 0.00000 0.00000
F12 0.00809 -0.01342 -0.00290
F13 -0.00567 -0.04381 0.05102
F14 -0.00402 0.03753 -0.05428
F15 0.02771 0.00000 -0.11910
F16 -0.00567 0.04382 0.05101
F17 -0.02770 0.00000 0.11910
F18 0.00567 -0.04382 -0.05102
Mg1 0.00266 0.00000 -0.02328
Mg2 -0.00266 0.00000 0.02328
Ni1 -0.00732 0.00000 0.00588
Ni2 0.00733 0.00000 -0.00589
Zn1 -0.01140 0.00000 0.02674
Zn2 0.01140 0.00000 -0.02674
Cs1 0.00000 0.00000 0.00000
Cs2 0.00288 0.00000 -0.02100
Cs3 -0.00288 0.00000 0.02100
Cs4 -0.00100 0.00000 -0.02204
Cs5 0.00100 0.00000 0.02204
Cs6 0.00000 0.00000 0.00000

strain yz +2%
stress -0.0207 -0.0296 -0.0321 0.7866 -0.0008 0.0404
ε∞ 2.337178 2.322877 2.328554 -0.000434 0.005394 0.000102
F1 -0.00035 0.00423 -0.00409
F2 0.00000 0.00000 0.00000
F3 0.00087 0.00424 0.00511
F4 0.01463 -0.06650 0.08511
F5 -0.00194 0.05455 -0.00277
F6 -0.01667 -0.06317 -0.07940
F7 -0.02309 0.06435 -0.07561
F8 0.00194 -0.05455 0.00276
F9 0.01667 0.06317 0.07940
F10 0.00035 -0.00423 0.00409
F11 0.00000 0.00000 0.00000
F12 -0.00087 -0.00424 -0.00511
F13 0.02309 -0.06435 0.07561
F14 -0.01463 0.06650 -0.08511
F15 -0.00200 0.06598 -0.00125
F16 -0.02410 -0.06092 -0.07305
F17 0.00200 -0.06598 0.00124
F18 0.02410 0.06092 0.07305
Mg1 0.00122 -0.00943 -0.00051
Mg2 -0.00122 0.00943 0.00050
Ni1 -0.00082 0.00638 0.00229
Ni2 0.00083 -0.00638 -0.00229
Zn1 -0.00076 0.01720 -0.00212
Zn2 0.00076 -0.01720 0.00212
Cs1 0.00000 0.00000 0.00000
Cs2 -0.00121 -0.03240 0.00095
Cs3 0.00121 0.03240 -0.00095
Cs4 -0.00101 -0.03267 0.00041
Cs5 0.00101 0.03267 -0.00041
Cs6 0.00000 0.00000 0.00000

strain yz -2%
stress -0.0207 -0.0296 -0.0321 -0.7866 -0.0008 -0.0403
ε∞ 2.337196 2.322903 2.328562 0.000711 0.005397 0.000722
F1 0.00087 -0.00424 0.00511
F2 0.00000 0.00000 0.00000
F3 -0.00035 -0.00422 -0.00409
F4 -0.01668 0.06318 -0.07940
F5 -0.00194 -0.05455 -0.00276
F6 0.01464 0.06651 0.08511
F7 0.02410 -0.06092 0.07305
F8 0.00194 0.05455 0.00276
F9 -0.01464 -0.06651 -0.08511
F10 -0.00087 0.00424 -0.00511
F11 0.00000 0.00000 0.00000
F12 0.00035 0.00422 0.00409
F13 -0.02410 0.06092 -0.07305
F14 0.01668 -0.06318 0.07940
F15 -0.00200 -0.06598 -0.00125
F16 0.02309 0.06436 0.07561
F17 0.00201 0.06598 0.00124
F18 -0.02309 -0.06436 -0.07561
Mg1 0.00122 0.00942 -0.00051
Mg2 -0.00122 -0.00942 0.00051
Ni1 -0.00082 -0.00638 0.00229
Ni2 0.00083 0.00638 -0.00229
Zn1 -0.00076 -0.01721 -0.00213
Zn2 0.00076 0.01721 0.00213
Cs1 0.00000 0.00000 0.00000
Cs2 -0.00121 0.03240 0.00095
Cs3 0.00121 -0.03240 -0.00095
Cs4 -0.00101 0.03267 0.00041
Cs5 0.00101 -0.03267 -0.00041
Cs6 0.00000 0.00000 0.00000

strain xz +2%
stress 0.0433 0.0348 -0.1096 0.0000 0.7376 0.0000
ε∞ 2.338282 2.322321 2.328906 0.000139 0.005010 0.000390
F1 0.00450 -0.00025 -0.00618
F2 0.00000 0.00000 0.00000
F3 0.00450 0.00025 -0.00618
F4 -0.04490 0.01968 -0.00193
F5 0.08299 0.00000 -0.05227
F6 -0.04490 -0.01968 -0.00193
F7 0.03665 -0.02763 0.00935
F8 -0.08298 0.00000 0.05226
F9 0.04490 0.01968 0.00193
F10 -0.00450 0.00025 0.00618
F11 0.00000 0.00000 0.00000
F12 -0.00450 -0.00025 0.00618
F13 -0.03665 0.02763 -0.00935
F14 0.04490 -0.01968 0.00193
F15 0.10059 0.00000 -0.04817
F16 -0.03665 -0.02763 -0.00935
F17 -0.10059 0.00000 0.04817
F18 0.03665 0.02763 0.00935
Mg1 -0.04565 0.00000 0.02688
Mg2 0.04565 0.00000 -0.02688
Ni1 -0.00320 0.00000 -0.00607
Ni2 0.00321 0.00000 0.00606
Zn1 0.04878 0.00000 -0.02806
Zn2 -0.04878 0.00000 0.02807
Cs1 0.00000 0.00000 0.00000
Cs2 -0.00748 0.00000 -0.00295
Cs3 0.00748 0.00000 0.00295
Cs4 -0.00351 0.00000 0.00233
Cs5 0.00351 0.00000 -0.00233
Cs6 0.00000 0.00000 0.00000

strain xz -2%
stress -0.1219 -0.0845 0.0369 0.0000 -0.7408 0.0000
ε∞ 2.336020 2.323280 2.328176 0.000164 0.005774 0.000425
F1 -0.00405 0.00025 0.00780
F2 0.00000 0.00000 0.00000
F3 -0.00405 -0.00025 0.00780
F4 0.04237 -0.02369 0.00485
F5 -0.08142 0.00000 0.03868
F6 0.04237 0.02369 0.00485
F7 -0.03436 0.03179 -0.00911
F8 0.08143 0.00000 -0.03868
F9 -0.04237 -0.02369 -0.00485
F10 0.00405 -0.00025 -0.00780
F11 0.00000 0.00000 0.00000
F12 0.00405 0.00025 -0.00780
F13 0.03436 -0.03179 0.00911
F14 -0.04237 0.02369 -0.00485
F15 -0.09992 0.00000 0.03812
F16 0.03435 0.03179 0.00910
F17 0.09993 0.00000 -0.03812
F18 -0.03435 -0.03179 -0.00910
Mg1 0.05347 0.00000 -0.02549
Mg2 -0.05347 0.00000 0.02549
Ni1 0.00251 0.00000 0.01181
Ni2 -0.00250 0.00000 -0.01181
Zn1 -0.05631 0.00000 0.01975
Zn2 0.05631 0.00000 -0.01976
Cs1 0.00000 0.00000 0.00000
Cs2 0.00524 0.00000 0.00071
Cs3 -0.00524 0.00000 -0.00071
Cs4 0.00185 0.00000 -0.00669
Cs5 -0.00185 0.00000 0.00669
Cs6 0.00000 0.00000 0.00000

strain xy +2%
stress -0.0427 -0.0438 -0.0255 0.0401 -0.0023 0.6573
ε∞ 2.337065 2.322759 2.328458 -0.000372 0.005373 0.000195
F1 -0.01140 -0.01205 0.00257
F2 0.00000 0.00000 0.00000
F3 0.01202 -0.01252 -0.00135
F4 0.07094 -0.00949 0.01747
F5 -0.00319 -0.00917 -0.00251
F6 -0.07759 -0.00053 -0.01239
F7 -0.04706 0.02587 -0.02017
F8 0.00320 0.00917 0.00250
F9 0.07759 0.00053 0.01239
F10 0.01140 0.01205 -0.00257
F11 0.00000 0.00000 0.00000
F12 -0.01202 0.01252 0.00135
F13 0.04705 -0.02587 0.02017
F14 -0.07094 0.00949 -0.01747
F15 -0.00255 -0.01003 0.00024
F16 -0.05168 -0.01799 -0.01851
F17 0.00255 0.01003 -0.00024
F18 0.05168 0.01799 0.01851
Mg1 0.00460 0.04894 0.00010
Mg2 -0.00460 -0.04894 -0.00010
Ni1 -0.00042 -0.00733 0.00238
Ni2 0.00043 0.00733 -0.00239
Zn1 -0.00366 -0.05562 -0.00322
Zn2 0.00366 0.05562 0.00322
Cs1 0.00000 0.00000 0.00000
Cs2 -0.00267 0.02164 0.00062
Cs3 0.00267 -0.02164 -0.00062
Cs4 -0.00224 0.01808 0.00001
Cs5 0.00224 -0.01808 -0.00001
Cs6 0.00000 0.00000 0.00000

strain xy -2%
stress -0.0427 -0.0438 -0.0255 -0.0401 -0.0022 -0.6573
ε∞ 2.337141 2.322807 2.328467 0.000669 0.005400 0.000621
F1 0.01202 0.01252 -0.00135
F2 0.00000 0.00000 0.00000
F3 -0.01140 0.01206 0.00257
F4 -0.07759 0.00052 -0.01238
F5 -0.00319 0.00917 -0.00251
F6 0.07094 0.00950 0.01747
F7 0.05168 -0.01799 0.01851
F8 0.00320 -0.00917 0.00251
F9 -0.07094 -0.00950 -0.01747
F10 -0.01202 -0.01252 0.00135
F11 0.00000 0.00000 0.00000
F12 0.01140 -0.01206 -0.00257
F13 -0.05168 0.01799 -0.01851
F14 0.07759 -0.00053 0.01238
F15 -0.00254 0.01003 0.00024
F16 0.04706 0.02587 0.02017
F17 0.00255 -0.01003 -0.00024
F18 -0.04706 -0.02587 -0.02017
Mg1 0.00460 -0.04894 0.00010
Mg2 -0.00460 0.04894 -0.00010
Ni1 -0.00042 0.00733 0.00238
Ni2 0.00043 -0.00733 -0.00239
Zn1 -0.00366 0.05562 -0.00323
Zn2 0.00366 -0.05562 0.00322
Cs1 0.00000 0.00000 0.00000
Cs2 -0.00266 -0.02164 0.00062
Cs3 0.00266 0.02164 -0.00062
Cs4 -0.00223 -0.01808 0.00001
Cs5 0.00223 0.01808 -0.00001
Cs6 0.00000 0.00000 0.00000
```

For the strain xx, ε∞ xx has the slope (2.329530 − 2.344854)/0.02 = -0.7662. The slope of the inverse is −ε∞⁻¹ (slope) ε∞⁻¹. Here and for the indices, ε∞ is the unstrained one of the permittivity's run, from a mesh of 3×2×2, whose xx, yy, zz, yz, xz and xy are 2.3370, 2.3227, 2.3284, 0.0000, 0.0054, 0.0000. With the light's pairs xx, yy, zz, yz, xz and xy as rows and the strains as columns, and averaged over the symmetry, p with the atoms held is:

```
 0.140   0.173   0.174   0.000  -0.010   0.000
 0.177   0.186   0.183   0.000   0.004   0.000
 0.178   0.181   0.184   0.000  -0.003   0.000
 0.000   0.000   0.000   0.005   0.000   0.005
-0.012   0.002  -0.004   0.000   0.004   0.000
 0.000   0.000   0.000   0.003   0.000   0.002
```

The strain's forces shift the atoms by the inverse of the force constants times those forces, and the Raman tensors turn the shifts into a further change of ε∞, 4π/V times their product. That adds:

```
 0.033   0.032   0.037   0.000  -0.007   0.000
 0.030   0.039   0.028   0.000   0.005   0.000
 0.033   0.030   0.035   0.000   0.000   0.000
 0.000   0.000   0.000   0.010   0.000   0.004
-0.005   0.010  -0.003   0.000   0.010   0.000
 0.000   0.000   0.000   0.008   0.000   0.007
```

So the whole tensor is:

```
 0.173   0.205   0.212   0.000  -0.017   0.000
 0.207   0.224   0.211   0.000   0.010   0.000
 0.211   0.210   0.218   0.000  -0.004   0.000
 0.000   0.000   0.000   0.015   0.000   0.009
-0.017   0.011  -0.007   0.000   0.014   0.000
 0.000   0.000   0.000   0.011   0.000   0.009
```

The strain yy was repeated from a mesh of 4×3×2, which returned these values of ε∞ for its two senses:

```
2.329374 2.313706 2.318979 0.000008 0.005100 0.000020
2.348307 2.333914 2.338573 0.000009 0.005369 0.000022
```

Its largest entry is p₂₂ = 0.224. The entries with the atoms held miss the crystal's symmetry by up to 0.0004, the tests of the frequencies move the ions' part by up to 0.0002, and an error of 0% in every Raman tensor, half of the largest change that the finer mesh made in a tensor's square, by up to 0.0001. That repeat moves its column by up to 0.0014. In quadrature, and rounded up, that is ±0.002. The cutoff and the size of the strains weren't tested.

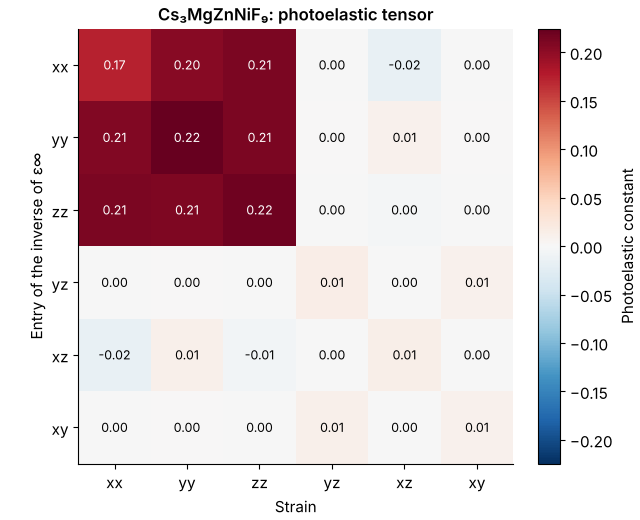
The photoelastic constants of ordering F1-8 (C2/m), with the atoms free: the change of each entry of the inverse of ε∞ for each strain.

The same stresses and forces give the elastic constants in GPa, with the atoms free:

```
110.7   32.2   33.9    0.0    6.6    0.0
 32.2   86.7   35.7    0.0   -0.6    0.0
 33.9   35.7   86.0    0.0   -0.7    0.0
  0.0    0.0    0.0   25.4    0.0    0.3
  6.6   -0.6   -0.7    0.0   27.2    0.0
  0.0    0.0    0.0    0.3    0.0   25.0
```

Their inverse gives the strains for a pressure of 1 GPa as -0.5001, -0.6867, -0.6798, 0.0000, 0.0876, 0.0000%. Through p, ε∞ then changes by 0.02034, 0.02160 and 0.02162 along x, y and z, and over 2n that is 0.00665, 0.00709 and 0.00708 in the index for each GPa.

Sound bends light in proportion to n⁶p²/ρv³. The density ρ is 5001 kg/m³, and the speed v of a compression along each axis, taken as √(C/ρ) with that axis's own constant, is 4705, 4164 and 4146 m/s. With the light's polarisation as rows and the sound's direction as columns, the figures in 10⁻¹⁵ s³/kg are:

```
0.73  1.48  1.60
1.03  1.75  1.57
1.08  1.54  1.69
```

That leaves out the coupling to shear waves along an axis of low symmetry.

The error bars are numerical, and rounded up. They leave out the functional's own error, which is usually the larger, and all effects of temperature.

## Ordering S5 (P2_1/m)

It stands for 17% of the polymorph at 300 K. Its modes are its own, so what follows isn't averaged with other orderings.

The modes are from r²SCAN+rVV10 with a Hubbard U of 3.97 eV on Ni, and the response to a field from HSE06, in our DFT code. The log of the vibrations tells of the spins and the U.

A strain changes the refractive indices. The photoelastic tensor p is the slope of the inverse of ε∞ against the strain.

The relaxed cell was strained in each of the six ways, in both senses, with the atoms held at their fractional places. The stress in GPa, positive in tension, and the forces in eV/Å are from r²SCAN+rVV10 with a Hubbard U of 3.97 eV on Ni on a mesh of 5×4×3 k-points. ε∞ is from HSE06 on a mesh of 3×2×2. Shears are engineering strains, and tensors are listed as xx, yy, zz, yz, xz and xy. Our DFT code returned:

```
strain xx +1%
stress 1.2252 0.4582 0.4675 0.0000 -0.0810 0.0000
ε∞ 2.327698 2.318368 2.320155 0.000000 -0.008688 0.000000
F1 -0.00291 0.00000 -0.00731
F2 0.00000 0.00000 0.00000
F3 0.00000 0.00000 0.00000
F4 -0.03755 0.00000 -0.04734
F5 0.04189 -0.04936 0.01664
F6 0.04189 0.04936 0.01664
F7 0.03755 0.00000 0.04734
F8 -0.03266 0.06314 -0.02845
F9 -0.04189 -0.04936 -0.01664
F10 0.03266 -0.06314 0.02845
F11 0.03266 0.06314 0.02845
F12 -0.04189 0.04936 -0.01664
F13 -0.03266 -0.06314 -0.02845
F14 0.00291 0.00000 0.00731
F15 0.00000 0.00000 0.00000
F16 0.00000 0.00000 0.00000
F17 -0.04226 0.00000 -0.04202
F18 0.04226 0.00000 0.04202
Mg1 0.05128 0.00000 -0.04250
Mg2 -0.05128 0.00000 0.04250
Ni1 -0.00917 0.00000 -0.00072
Ni2 0.00917 0.00000 0.00072
Zn1 0.05801 0.00000 -0.05731
Zn2 -0.05801 0.00000 0.05731
Cs1 0.00144 0.00000 -0.00088
Cs2 -0.00216 0.00000 -0.00899
Cs3 0.00216 0.00000 0.00899
Cs4 -0.00144 0.00000 0.00088
Cs5 0.00309 0.00000 -0.00804
Cs6 -0.00309 0.00000 0.00804

strain xx -1%
stress -1.3135 -0.4874 -0.4877 0.0000 0.0745 0.0000
ε∞ 2.344103 2.338216 2.338349 0.000000 -0.007157 0.000000
F1 0.00115 0.00000 0.00672
F2 0.00000 0.00000 0.00000
F3 0.00000 0.00000 0.00000
F4 0.04175 0.00000 0.04981
F5 -0.04586 0.05458 -0.01747
F6 -0.04586 -0.05458 -0.01747
F7 -0.04175 0.00000 -0.04981
F8 0.03596 -0.06753 0.02912
F9 0.04586 0.05458 0.01747
F10 -0.03596 0.06753 -0.02912
F11 -0.03596 -0.06753 -0.02912
F12 0.04586 -0.05458 0.01747
F13 0.03596 0.06753 0.02912
F14 -0.00115 0.00000 -0.00672
F15 0.00000 0.00000 0.00000
F16 0.00000 0.00000 0.00000
F17 0.04922 0.00000 0.04617
F18 -0.04922 0.00000 -0.04617
Mg1 -0.05438 0.00000 0.04584
Mg2 0.05438 0.00000 -0.04584
Ni1 0.00835 0.00000 0.00242
Ni2 -0.00835 0.00000 -0.00242
Zn1 -0.06421 0.00000 0.05764
Zn2 0.06421 0.00000 -0.05764
Cs1 -0.00134 0.00000 0.00096
Cs2 0.00110 0.00000 0.00999
Cs3 -0.00110 0.00000 -0.00999
Cs4 0.00134 0.00000 -0.00096
Cs5 -0.00307 0.00000 0.00942
Cs6 0.00307 0.00000 -0.00942

strain yy +1%
stress 0.4579 1.1680 0.4097 0.0000 0.0216 0.0000
ε∞ 2.326109 2.318287 2.319622 0.000000 -0.008075 0.000000
F1 -0.01319 0.00000 -0.01100
F2 0.00000 0.00000 0.00000
F3 0.00000 0.00000 0.00000
F4 -0.02285 0.00000 -0.02726
F5 0.02814 -0.10270 0.01651
F6 0.02814 0.10270 0.01651
F7 0.02285 0.00000 0.02726
F8 -0.02357 0.09971 -0.02198
F9 -0.02814 -0.10270 -0.01651
F10 0.02357 -0.09971 0.02198
F11 0.02357 0.09971 0.02198
F12 -0.02814 0.10270 -0.01651
F13 -0.02357 -0.09971 -0.02198
F14 0.01319 0.00000 0.01100
F15 0.00000 0.00000 0.00000
F16 0.00000 0.00000 0.00000
F17 -0.00897 0.00000 -0.02508
F18 0.00897 0.00000 0.02508
Mg1 -0.00240 0.00000 0.01219
Mg2 0.00240 0.00000 -0.01219
Ni1 0.00405 0.00000 0.00159
Ni2 -0.00405 0.00000 -0.00159
Zn1 0.00460 0.00000 0.01298
Zn2 -0.00460 0.00000 -0.01298
Cs1 -0.00066 0.00000 -0.00143
Cs2 0.00568 0.00000 0.01634
Cs3 -0.00568 0.00000 -0.01634
Cs4 0.00066 0.00000 0.00143
Cs5 0.00292 0.00000 0.01793
Cs6 -0.00292 0.00000 -0.01793

strain yy -1%
stress -0.4873 -1.2420 -0.4308 0.0000 -0.0147 0.0000
ε∞ 2.345640 2.338454 2.338884 0.000000 -0.007730 0.000000
F1 0.01191 0.00000 0.01045
F2 0.00000 0.00000 0.00000
F3 0.00000 0.00000 0.00000
F4 0.02076 0.00000 0.02723
F5 -0.03061 0.10915 -0.01809
F6 -0.03061 -0.10915 -0.01809
F7 -0.02076 0.00000 -0.02723
F8 0.02552 -0.10445 0.02295
F9 0.03061 0.10915 0.01809
F10 -0.02552 0.10445 -0.02295
F11 -0.02552 -0.10445 -0.02295
F12 0.03061 -0.10915 0.01809
F13 0.02552 0.10445 0.02295
F14 -0.01191 0.00000 -0.01045
F15 0.00000 0.00000 0.00000
F16 0.00000 0.00000 0.00000
F17 0.00874 0.00000 0.02687
F18 -0.00874 0.00000 -0.02687
Mg1 0.00502 0.00000 -0.01261
Mg2 -0.00502 0.00000 0.01261
Ni1 -0.00557 0.00000 0.00003
Ni2 0.00557 0.00000 -0.00003
Zn1 -0.00511 0.00000 -0.01800
Zn2 0.00511 0.00000 0.01800
Cs1 0.00078 0.00000 0.00142
Cs2 -0.00779 0.00000 -0.01768
Cs3 0.00779 0.00000 0.01768
Cs4 -0.00078 0.00000 -0.00142
Cs5 -0.00376 0.00000 -0.01891
Cs6 0.00376 0.00000 0.01891

strain zz +1%
stress 0.4622 0.4094 1.1881 0.0000 0.0064 0.0000
ε∞ 2.326753 2.318713 2.319051 0.000000 -0.008104 0.000000
F1 -0.01627 0.00000 -0.00657
F2 0.00000 0.00000 0.00000
F3 0.00000 0.00000 0.00000
F4 -0.01725 0.00000 -0.13595
F5 0.01183 -0.02654 0.04468
F6 0.01183 0.02654 0.04468
F7 0.01725 0.00000 0.13595
F8 -0.00599 0.03369 -0.04450
F9 -0.01183 -0.02654 -0.04468
F10 0.00599 -0.03369 0.04450
F11 0.00599 0.03369 0.04450
F12 -0.01183 0.02654 -0.04468
F13 -0.00599 -0.03369 -0.04450
F14 0.01627 0.00000 0.00657
F15 0.00000 0.00000 0.00000
F16 0.00000 0.00000 0.00000
F17 -0.00537 0.00000 -0.13491
F18 0.00537 0.00000 0.13491
Mg1 0.01259 0.00000 0.00608
Mg2 -0.01259 0.00000 -0.00608
Ni1 0.00173 0.00000 -0.00139
Ni2 -0.00173 0.00000 0.00139
Zn1 0.01683 0.00000 0.00016
Zn2 -0.01683 0.00000 -0.00016
Cs1 -0.00129 0.00000 -0.00056
Cs2 -0.00390 0.00000 -0.00658
Cs3 0.00390 0.00000 0.00658
Cs4 0.00129 0.00000 0.00056
Cs5 -0.00707 0.00000 -0.00839
Cs6 0.00707 0.00000 0.00839

strain zz -1%
stress -0.4932 -0.4312 -1.2706 0.0000 0.0057 0.0000
ε∞ 2.344955 2.337858 2.339593 0.000000 -0.007685 0.000000
F1 0.01557 0.00000 0.00570
F2 0.00000 0.00000 0.00000
F3 0.00000 0.00000 0.00000
F4 0.01360 0.00000 0.14856
F5 -0.01267 0.02958 -0.04599
F6 -0.01267 -0.02958 -0.04599
F7 -0.01360 0.00000 -0.14856
F8 0.00628 -0.03553 0.04472
F9 0.01267 0.02958 0.04599
F10 -0.00628 0.03553 -0.04472
F11 -0.00628 -0.03553 -0.04472
F12 0.01267 -0.02958 0.04599
F13 0.00628 0.03553 0.04472
F14 -0.01557 0.00000 -0.00570
F15 0.00000 0.00000 0.00000
F16 0.00000 0.00000 0.00000
F17 0.00364 0.00000 0.14918
F18 -0.00364 0.00000 -0.14918
Mg1 -0.01087 0.00000 -0.00324
Mg2 0.01087 0.00000 0.00324
Ni1 -0.00317 0.00000 0.00342
Ni2 0.00317 0.00000 -0.00342
Zn1 -0.01792 0.00000 -0.00131
Zn2 0.01792 0.00000 0.00131
Cs1 0.00148 0.00000 0.00060
Cs2 0.00320 0.00000 0.00860
Cs3 -0.00320 0.00000 -0.00860
Cs4 -0.00148 0.00000 -0.00060
Cs5 0.00782 0.00000 0.01099
Cs6 -0.00782 0.00000 -0.01099

strain yz +2%
stress -0.0121 -0.0241 -0.0255 0.6978 0.0031 0.0709
ε∞ 2.335878 2.328337 2.329285 -0.000128 -0.007893 -0.000121
F1 -0.00028 0.00352 -0.00019
F2 0.00000 0.00000 0.00000
F3 0.00000 0.00000 0.00000
F4 0.00085 -0.04966 0.00109
F5 -0.00893 0.04813 -0.06248
F6 0.00959 0.04358 0.05732
F7 -0.00085 0.04966 -0.00109
F8 0.01676 -0.03753 0.04922
F9 -0.00959 -0.04358 -0.05732
F10 -0.01676 0.03753 -0.04922
F11 0.01706 0.03501 0.04603
F12 0.00893 -0.04813 0.06248
F13 -0.01706 -0.03501 -0.04603
F14 0.00028 -0.00352 0.00019
F15 0.00000 0.00000 0.00000
F16 0.00000 0.00000 0.00000
F17 0.00127 -0.05603 0.00207
F18 -0.00127 0.05603 -0.00207
Mg1 0.00041 0.03291 -0.00054
Mg2 -0.00041 -0.03291 0.00054
Ni1 -0.00092 0.00924 0.00077
Ni2 0.00092 -0.00924 -0.00077
Zn1 -0.00069 0.05480 -0.00356
Zn2 0.00069 -0.05480 0.00356
Cs1 0.00011 0.00296 0.00010
Cs2 -0.00061 0.03527 -0.00110
Cs3 0.00061 -0.03527 0.00110
Cs4 -0.00011 -0.00296 -0.00010
Cs5 0.00035 0.04038 -0.00097
Cs6 -0.00035 -0.04038 0.00097

strain yz -2%
stress -0.0121 -0.0241 -0.0255 -0.6978 0.0031 -0.0709
ε∞ 2.335878 2.328337 2.329285 0.000128 -0.007893 0.000121
F1 -0.00028 -0.00352 -0.00019
F2 0.00000 0.00000 0.00000
F3 0.00000 0.00000 0.00000
F4 0.00085 0.04966 0.00109
F5 0.00959 -0.04358 0.05732
F6 -0.00893 -0.04813 -0.06248
F7 -0.00085 -0.04966 -0.00109
F8 -0.01706 0.03501 -0.04603
F9 0.00893 0.04813 0.06248
F10 0.01706 -0.03501 0.04603
F11 -0.01676 -0.03753 -0.04922
F12 -0.00959 0.04358 -0.05732
F13 0.01676 0.03753 0.04922
F14 0.00028 0.00352 0.00019
F15 0.00000 0.00000 0.00000
F16 0.00000 0.00000 0.00000
F17 0.00127 0.05603 0.00207
F18 -0.00127 -0.05603 -0.00207
Mg1 0.00041 -0.03291 -0.00054
Mg2 -0.00041 0.03291 0.00054
Ni1 -0.00092 -0.00924 0.00077
Ni2 0.00092 0.00924 -0.00077
Zn1 -0.00069 -0.05480 -0.00356
Zn2 0.00069 0.05480 0.00356
Cs1 0.00011 -0.00296 0.00010
Cs2 -0.00061 -0.03527 -0.00110
Cs3 0.00061 0.03527 0.00110
Cs4 -0.00011 0.00296 -0.00010
Cs5 0.00035 -0.04038 -0.00097
Cs6 -0.00035 0.04038 0.00097

strain xz +2%
stress -0.1768 0.0279 -0.0255 0.0000 0.7375 0.0000
ε∞ 2.334515 2.328064 2.329255 0.000000 -0.007315 0.000000
F1 0.00418 0.00000 0.00411
F2 0.00000 0.00000 0.00000
F3 0.00000 0.00000 0.00000
F4 -0.03689 0.00000 0.00490
F5 0.03283 0.00360 0.00669
F6 0.03283 -0.00360 0.00669
F7 0.03689 0.00000 -0.00490
F8 -0.01978 -0.00631 -0.00631
F9 -0.03283 0.00360 -0.00669
F10 0.01978 0.00631 0.00631
F11 0.01978 -0.00631 0.00631
F12 -0.03283 -0.00360 -0.00669
F13 -0.01978 0.00631 -0.00631
F14 -0.00418 0.00000 -0.00411
F15 0.00000 0.00000 0.00000
F16 0.00000 0.00000 0.00000
F17 -0.06138 0.00000 -0.00979
F18 0.06138 0.00000 0.00979
Mg1 -0.07941 0.00000 0.00464
Mg2 0.07941 0.00000 -0.00464
Ni1 0.00227 0.00000 -0.01140
Ni2 -0.00227 0.00000 0.01140
Zn1 -0.09010 0.00000 -0.00349
Zn2 0.09010 0.00000 0.00349
Cs1 0.00257 0.00000 -0.00002
Cs2 -0.01907 0.00000 -0.01569
Cs3 0.01907 0.00000 0.01569
Cs4 -0.00257 0.00000 0.00002
Cs5 -0.01256 0.00000 -0.01559
Cs6 0.01256 0.00000 0.01559

strain xz -2%
stress 0.1344 -0.0449 -0.0277 0.0000 -0.7416 0.0000
ε∞ 2.337384 2.328599 2.329457 0.000000 -0.008511 0.000000
F1 -0.00554 0.00000 -0.00514
F2 0.00000 0.00000 0.00000
F3 0.00000 0.00000 0.00000
F4 0.03721 0.00000 0.00089
F5 -0.03276 -0.00091 -0.01027
F6 -0.03276 0.00091 -0.01027
F7 -0.03721 0.00000 -0.00089
F8 0.01909 0.00425 0.00926
F9 0.03276 -0.00091 0.01027
F10 -0.01909 -0.00425 -0.00926
F11 -0.01909 0.00425 -0.00926
F12 0.03276 0.00091 0.01027
F13 0.01909 -0.00425 0.00926
F14 0.00554 0.00000 0.00514
F15 0.00000 0.00000 0.00000
F16 0.00000 0.00000 0.00000
F17 0.06590 0.00000 0.01794
F18 -0.06590 0.00000 -0.01794
Mg1 0.08158 0.00000 0.00527
Mg2 -0.08158 0.00000 -0.00527
Ni1 -0.00311 0.00000 0.01234
Ni2 0.00311 0.00000 -0.01234
Zn1 0.09130 0.00000 0.01028
Zn2 -0.09130 0.00000 -0.01028
Cs1 -0.00242 0.00000 0.00018
Cs2 0.01821 0.00000 0.01651
Cs3 -0.01821 0.00000 -0.01651
Cs4 0.00242 0.00000 -0.00018
Cs5 0.01282 0.00000 0.01685
Cs6 -0.01282 0.00000 -0.01685

strain xy +2%
stress -0.0382 -0.0250 -0.0094 0.0712 0.0041 0.7476
ε∞ 2.335709 2.328232 2.329266 -0.000274 -0.007896 -0.000967
F1 -0.00094 0.00768 -0.00041
F2 0.00000 0.00000 0.00000
F3 0.00000 0.00000 0.00000
F4 -0.00032 -0.02699 0.00091
F5 -0.09739 0.05453 -0.00944
F6 0.08801 0.04337 0.00664
F7 0.00032 0.02699 -0.00091
F8 0.08478 -0.05708 0.01389
F9 -0.08801 -0.04337 -0.00664
F10 -0.08478 0.05708 -0.01389
F11 0.07570 0.04742 0.01204
F12 0.09739 -0.05453 0.00944
F13 -0.07570 -0.04742 -0.01204
F14 0.00094 -0.00768 0.00041
F15 0.00000 0.00000 0.00000
F16 0.00000 0.00000 0.00000
F17 0.00065 -0.03392 0.00175
F18 -0.00065 0.03392 -0.00175
Mg1 -0.00072 -0.03139 0.00201
Mg2 0.00072 0.03139 -0.00201
Ni1 -0.00027 -0.00874 0.00066
Ni2 0.00027 0.00874 -0.00066
Zn1 -0.00239 -0.03178 0.00037
Zn2 0.00239 0.03178 -0.00037
Cs1 -0.00005 0.00339 0.00002
Cs2 -0.00116 0.00693 -0.00083
Cs3 0.00116 -0.00693 0.00083
Cs4 0.00005 -0.00339 -0.00002
Cs5 -0.00047 0.00318 -0.00073
Cs6 0.00047 -0.00318 0.00073

strain xy -2%
stress -0.0382 -0.0250 -0.0094 -0.0712 0.0041 -0.7476
ε∞ 2.335709 2.328232 2.329266 0.000274 -0.007896 0.000967
F1 -0.00094 -0.00768 -0.00041
F2 0.00000 0.00000 0.00000
F3 0.00000 0.00000 0.00000
F4 -0.00032 0.02699 0.00091
F5 0.08801 -0.04337 0.00664
F6 -0.09739 -0.05453 -0.00944
F7 0.00032 -0.02699 -0.00091
F8 -0.07570 0.04742 -0.01204
F9 0.09739 0.05453 0.00944
F10 0.07570 -0.04742 0.01204
F11 -0.08478 -0.05708 -0.01389
F12 -0.08801 0.04337 -0.00664
F13 0.08478 0.05708 0.01389
F14 0.00094 0.00768 0.00041
F15 0.00000 0.00000 0.00000
F16 0.00000 0.00000 0.00000
F17 0.00065 0.03392 0.00175
F18 -0.00065 -0.03392 -0.00175
Mg1 -0.00072 0.03139 0.00201
Mg2 0.00072 -0.03139 -0.00201
Ni1 -0.00027 0.00874 0.00066
Ni2 0.00027 -0.00874 -0.00066
Zn1 -0.00239 0.03178 0.00037
Zn2 0.00239 -0.03178 -0.00037
Cs1 -0.00005 -0.00339 0.00002
Cs2 -0.00116 -0.00693 -0.00083
Cs3 0.00116 0.00693 0.00083
Cs4 0.00005 0.00339 -0.00002
Cs5 -0.00047 -0.00318 -0.00073
Cs6 0.00047 0.00318 0.00073
```

For the strain xx, ε∞ xx has the slope (2.327698 − 2.344103)/0.02 = -0.8203. The slope of the inverse is −ε∞⁻¹ (slope) ε∞⁻¹. Here and for the indices, ε∞ is the unstrained one of the permittivity's run, from a mesh of 3×2×2, whose xx, yy, zz, yz, xz and xy are 2.3357, 2.3282, 2.3291, 0.0000, -0.0079, 0.0000. With the light's pairs xx, yy, zz, yz, xz and xy as rows and the strains as columns, and averaged over the symmetry, p with the atoms held is:

```
 0.150   0.179   0.167   0.000   0.013   0.000
 0.183   0.186   0.177   0.000   0.002   0.000
 0.168   0.178   0.189   0.000   0.001   0.000
 0.000   0.000   0.000   0.001   0.000   0.003
 0.015   0.004   0.005   0.000  -0.005   0.000
 0.000   0.000   0.000   0.001   0.000   0.009
```

The strain's forces shift the atoms by the inverse of the force constants times those forces, and the Raman tensors turn the shifts into a further change of ε∞, 4π/V times their product. That adds:

```
 0.035   0.041   0.025   0.000   0.005   0.000
 0.035   0.038   0.023   0.000   0.000   0.000
 0.026   0.021   0.051   0.000  -0.002   0.000
 0.000   0.000   0.000   0.002   0.000   0.001
 0.004   0.001  -0.007   0.000   0.001   0.000
 0.000   0.000   0.000   0.005   0.000   0.014
```

So the whole tensor is:

```
 0.186   0.220   0.192   0.000   0.018   0.000
 0.218   0.225   0.199   0.000   0.002   0.000
 0.194   0.199   0.240   0.000  -0.001   0.000
 0.000   0.000   0.000   0.003   0.000   0.004
 0.019   0.005  -0.002   0.000  -0.005   0.000
 0.000   0.000   0.000   0.006   0.000   0.023
```

The strain zz was repeated from a mesh of 4×3×3, which returned these values of ε∞ for its two senses:

```
2.327661 2.319085 2.319350 0.000000 -0.008159 0.000000
2.345881 2.338220 2.339950 0.000000 -0.007753 0.000000
```

Its largest entry is p₃₃ = 0.240. The entries with the atoms held miss the crystal's symmetry by up to 0.0000, the tests of the frequencies move the ions' part by up to 0.0002, and an error of 0% in every Raman tensor, half of the largest change that the finer mesh made in a tensor's square, by up to 0.0001. That repeat moves its column by up to 0.0005. In quadrature, and rounded up, that is ±0.001. The cutoff and the size of the strains weren't tested.

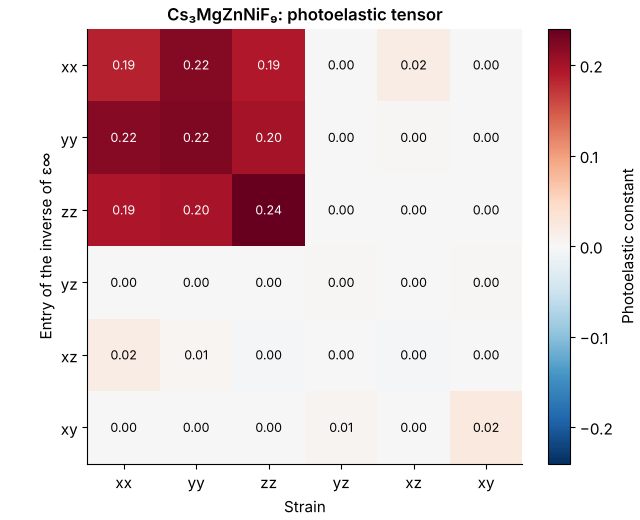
The photoelastic constants of ordering S5 (P2_1/m), with the atoms free: the change of each entry of the inverse of ε∞ for each strain.

The same stresses and forces give the elastic constants in GPa, with the atoms free:

```
103.5   32.9   37.4    0.0   -9.7    0.0
 32.9   86.3   34.8    0.0    1.7    0.0
 37.4   34.8   86.5    0.0   -1.1    0.0
  0.0    0.0    0.0   25.1    0.0    0.2
 -9.7    1.7   -1.1    0.0   30.3    0.0
  0.0    0.0    0.0    0.2    0.0   25.5
```

Their inverse gives the strains for a pressure of 1 GPa as -0.5239, -0.6923, -0.6524, 0.0000, -0.1510, 0.0000%. Through p, ε∞ then changes by 0.02058, 0.02168 and 0.02147 along x, y and z, and over 2n that is 0.00673, 0.00710 and 0.00703 in the index for each GPa.

Sound bends light in proportion to n⁶p²/ρv³. The density ρ is 4999 kg/m³, and the speed v of a compression along each axis, taken as √(C/ρ) with that axis's own constant, is 4550, 4155 and 4160 m/s. With the light's polarisation as rows and the sound's direction as columns, the figures in 10⁻¹⁵ s³/kg are:

```
0.93  1.72  1.30
1.27  1.77  1.39
1.01  1.39  2.03
```

That leaves out the coupling to shear waves along an axis of low symmetry.

The error bars are numerical, and rounded up. They leave out the functional's own error, which is usually the larger, and all effects of temperature.

```
Our DFT code, r²SCAN+rVV10+U with spin, the stress and forces of a strained cell: 30 atoms (C2/m at rest), 5×4×3 k-points, 500 eV, 11 s (median of 12 runs) on one NVIDIA GB200 GPU
Our DFT code, HSE06 with spin, ε∞ of a strained cell: 30 atoms (C2/m at rest), 3×2×2 k-points, 500 eV, 69 s (median of 12 runs) on one NVIDIA GB200 GPU
Our DFT code, HSE06 with spin, ε∞ of a strained cell, from a finer mesh: 30 atoms (C2/m at rest), 4×3×2 k-points, 500 eV, 121 s (median of 2 runs) on one NVIDIA GB200 GPU
```
